# The search for the structures of YScAl16Hg2O28

The nominal charges in YScAl16Hg2O28 are Y +3, Sc +3, Al +3, Hg +1 and O -2. A search relaxed 38044 starts, in cells of up to 48 atoms, and found 4404 distinct states, numbered from the lowest. These energies come from a learned interatomic potential, not from DFT, and are for static structures at zero pressure. They are in meV per atom above the lowest state. A structure is given by its space group, its conventional cell in Å and degrees, and one atom of each site, with its Wyckoff position and fractional coordinates. Wave vectors and meshes refer to the primitive cell that was calculated, which isn't always the one printed. An atom's neighbours are those within 1.2 times the distance of its nearest, with each distance scaled by the two atoms' covalent radii, and any within the sum of those radii.

## The course of the search

Of the states, 7 lie within 5 meV/atom of the lowest, 33 within 10, 211 within 25, 1270 within 50 and 2828 within 100. After the first search, 3 more lineages each began from starts of their own, and then all were merged. Before the merger the first search ended at +8.7 meV/atom, and the others at +19.9, +4.1 and +4.0. No start reached the lowest state directly: it came from changing or reordering another, so a lower state may well exist. Within 50 meV/atom of it, starts reached 1263 states, 679 of them only once and 154 twice. By the Chao1 estimate about 1485 more in that range were missed.

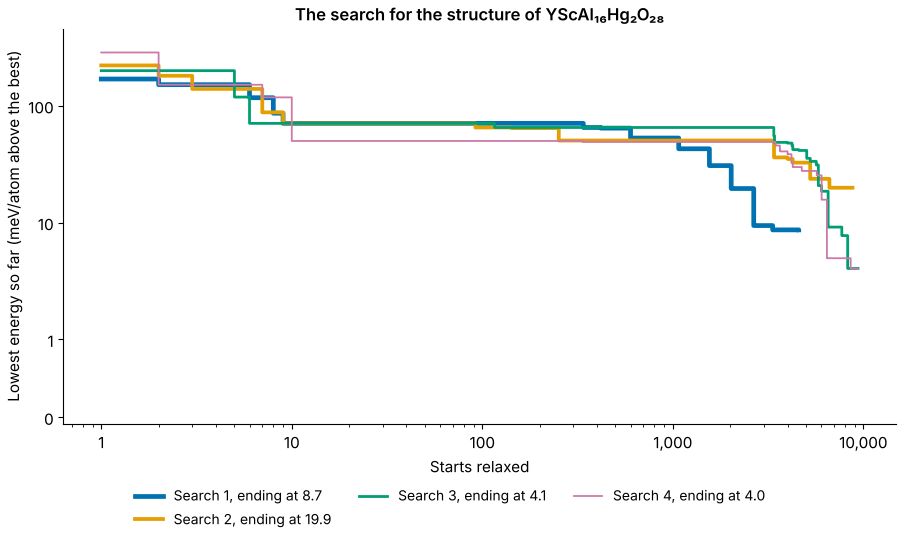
The lowest energy against the number of starts in 4 independent searches, which ended at 8.7, 19.9, 4.1 and 4.0 meV/atom above the lowest state. They were then merged, and 5,940 more starts, not shown, lowered it by 4.0 meV/atom. The energy axis is linear up to 1 meV/atom and logarithmic above.

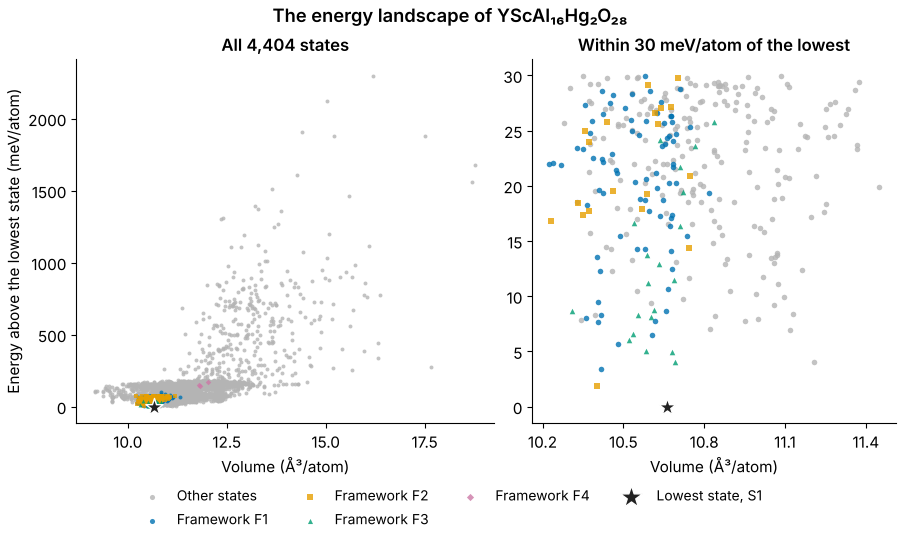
The energy and volume of the 4,404 states that the search relaxed fully, of which 332 lie within 30 meV/atom of the lowest. The lowest, S1, has space group P1 and 10.66 Å³/atom. Only the lower starts were followed to the end, so high states are under-counted. A framework's colour marks any state that loosely matches its geometry, in a cell of any size.

## The low-lying structures

S1, with 48 atoms in the cell that was calculated:
P1; a 7.254, b 7.412, c 9.758, α 79.8, β 89.1, γ 82.4
Y 0.871 0.152 0.501
Sc 0.927 0.666 0.537
Al 0.814 0.946 0.228
Al 0.460 0.117 0.020
Al 0.948 0.655 0.827
Al 0.330 0.542 0.777
Al 0.589 0.737 0.049
Al 0.188 0.855 0.049
Al 0.697 0.408 0.786
Al 0.087 0.282 0.809
Al 0.320 0.475 0.052
Al 0.951 0.559 0.228
Al 0.459 0.206 0.620
Al 0.820 0.035 0.819
Al 0.121 0.180 0.218
Al 0.734 0.339 0.061
Al 0.203 0.928 0.771
Al 0.575 0.801 0.774
Hg 0.330 0.855 0.404
Hg 0.480 0.533 0.390
O 0.504 0.297 0.120
O 0.825 0.896 0.410
O 0.767 0.802 0.905
O 0.985 0.887 0.694
O 0.619 0.924 0.136
O 0.105 0.525 0.705
O 0.162 0.682 0.918
O 0.258 0.042 0.123
O 0.372 0.669 0.123
O 0.534 0.562 0.899
O 0.563 0.251 0.454
O 0.416 0.921 0.914
O 0.748 0.640 0.695
O 0.897 0.421 0.912
O 0.999 0.790 0.174
O 0.918 0.487 0.408
O 0.284 0.329 0.914
O 0.493 0.405 0.686
O 0.134 0.415 0.169
O 0.873 0.258 0.705
O 0.673 0.190 0.920
O 0.746 0.543 0.139
O 0.145 0.103 0.396
O 0.053 0.035 0.902
O 0.240 0.157 0.684
O 0.880 0.170 0.184
O 0.364 0.776 0.691
O 0.633 0.023 0.689
Y has 7 O at 2.24–2.64 Å; Sc has 4 O at 1.98–2.13 Å; Al has 4 to 6 O at 1.71–2.15 Å (uncounted ones from 2.16); Hg has 1 O at 2.08–2.11 Å.
Volume 10.66 Å³/atom. Energy 0.0 meV/atom.
By those neighbours, no two Y share an anion; no two Sc share an anion; the Al polyhedra share corners and edges with one another and form sheets; no two Hg share an anion. All the bonds between cations and anions together form a three-dimensional network.

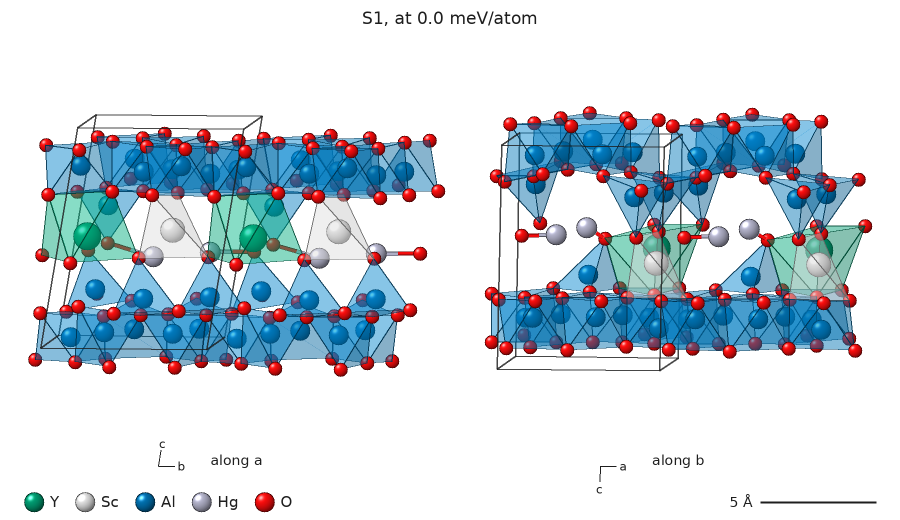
S1, at 0.0 meV/atom, seen along a (left) and along b (right), with its conventional cell outlined. Polyhedra are drawn round Y, Sc and Al.

S2, with 48 atoms in the cell that was calculated:
P1; a 7.191, b 7.403, c 9.610, α 96.9, β 96.5, γ 97.4
Y 0.092 0.189 0.506
Sc 0.108 0.691 0.455
Al 0.146 0.962 0.772
Al 0.535 0.123 0.982
Al 0.074 0.645 0.165
Al 0.699 0.524 0.232
Al 0.400 0.745 0.954
Al 0.800 0.859 0.946
Al 0.336 0.398 0.224
Al 0.941 0.273 0.187
Al 0.670 0.484 0.948
Al 0.013 0.573 0.765
Al 0.592 0.190 0.422
Al 0.213 0.027 0.194
Al 0.827 0.195 0.765
Al 0.249 0.343 0.939
Al 0.823 0.923 0.226
Al 0.460 0.786 0.236
Hg 0.582 0.865 0.598
Hg 0.477 0.527 0.608
O 0.472 0.308 0.880
O 0.127 0.922 0.589
O 0.253 0.801 0.099
O 0.056 0.870 0.298
O 0.355 0.938 0.868
O 0.940 0.512 0.290
O 0.851 0.675 0.069
O 0.716 0.049 0.866
O 0.599 0.679 0.873
O 0.482 0.557 0.111
O 0.413 0.249 0.547
O 0.603 0.920 0.086
O 0.292 0.626 0.313
O 0.114 0.415 0.086
O 0.966 0.800 0.817
O 0.051 0.502 0.590
O 0.725 0.323 0.085
O 0.559 0.387 0.331
O 0.827 0.428 0.817
O 0.167 0.244 0.297
O 0.339 0.188 0.086
O 0.226 0.555 0.866
O 0.759 0.134 0.581
O 0.961 0.033 0.094
O 0.817 0.147 0.325
O 0.079 0.185 0.801
O 0.691 0.759 0.314
O 0.429 0.004 0.322
Y has 6 O at 2.21–2.57 Å; Sc has 5 O at 1.99–2.16 Å; Al has 4 to 6 O at 1.71–2.13 Å; Hg has 1 O at 2.06–2.26 Å.
Volume 10.40 Å³/atom. Energy +1.9 meV/atom.
By those neighbours, no two Y share an anion; no two Sc share an anion; the Al polyhedra share corners and edges with one another and form a three-dimensional network; no two Hg share an anion. All the bonds between cations and anions together form a three-dimensional network.

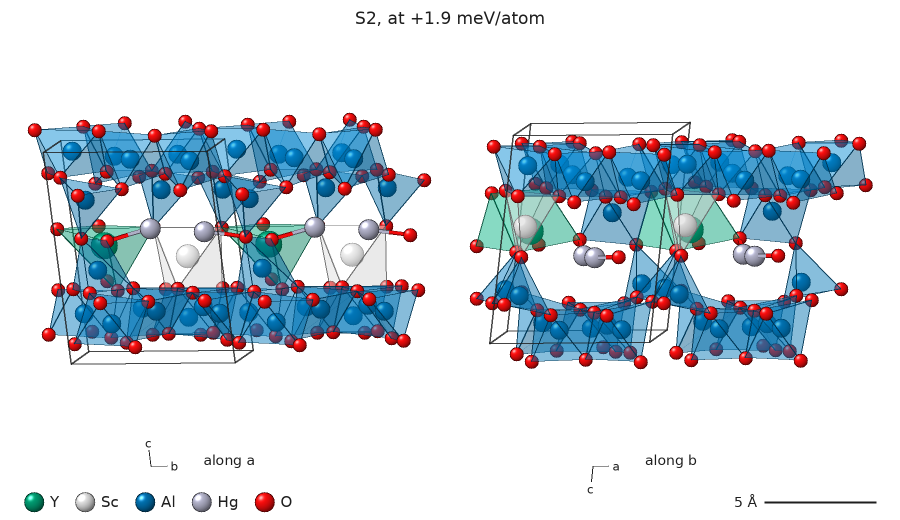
S2, at +1.9 meV/atom, seen along a (left) and along b (right), with its conventional cell outlined. Polyhedra are drawn round Y, Sc and Al.

S3, with 48 atoms in the cell that was calculated:
P1; a 7.240, b 7.415, c 9.592, α 100.2, β 94.1, γ 97.6
Y 0.089 0.144 0.489
Sc 0.589 0.203 0.436
Al 0.159 0.942 0.761
Al 0.537 0.121 0.980
Al 0.066 0.660 0.174
Al 0.690 0.541 0.236
Al 0.404 0.742 0.953
Al 0.805 0.858 0.942
Al 0.328 0.410 0.225
Al 0.937 0.281 0.188
Al 0.680 0.480 0.949
Al 0.026 0.561 0.761
Al 0.202 0.035 0.184
Al 0.098 0.654 0.457
Al 0.849 0.182 0.771
Al 0.256 0.339 0.938
Al 0.812 0.928 0.217
Al 0.441 0.794 0.239
Hg 0.616 0.844 0.591
Hg 0.461 0.531 0.625
O 0.484 0.303 0.882
O 0.130 0.873 0.574
O 0.246 0.799 0.097
O 0.042 0.893 0.294
O 0.361 0.926 0.862
O 0.929 0.538 0.305
O 0.845 0.682 0.076
O 0.724 0.044 0.867
O 0.609 0.669 0.875
O 0.473 0.565 0.116
O 0.385 0.247 0.570
O 0.598 0.926 0.082
O 0.271 0.642 0.324
O 0.111 0.424 0.090
O 0.977 0.789 0.815
O 0.060 0.497 0.579
O 0.727 0.334 0.090
O 0.543 0.412 0.334
O 0.846 0.418 0.820
O 0.159 0.259 0.296
O 0.336 0.192 0.082
O 0.237 0.544 0.859
O 0.789 0.115 0.587
O 0.959 0.037 0.085
O 0.817 0.159 0.318
O 0.096 0.168 0.800
O 0.672 0.783 0.315
O 0.401 0.017 0.316
Y has 7 O at 2.21–2.65 Å; Sc has 5 O at 1.95–2.22 Å; Al has 4 to 6 O at 1.71–2.14 Å (uncounted ones from 2.23); Hg has 1 or 2 O at 2.07–2.68 Å (uncounted ones from 2.53).
Volume 10.42 Å³/atom. Energy +3.4 meV/atom.
By those neighbours, no two Y share an anion; no two Sc share an anion; the Al polyhedra share corners, edges and faces with one another and form a three-dimensional network; no two Hg share an anion. All the bonds between cations and anions together form a three-dimensional network.

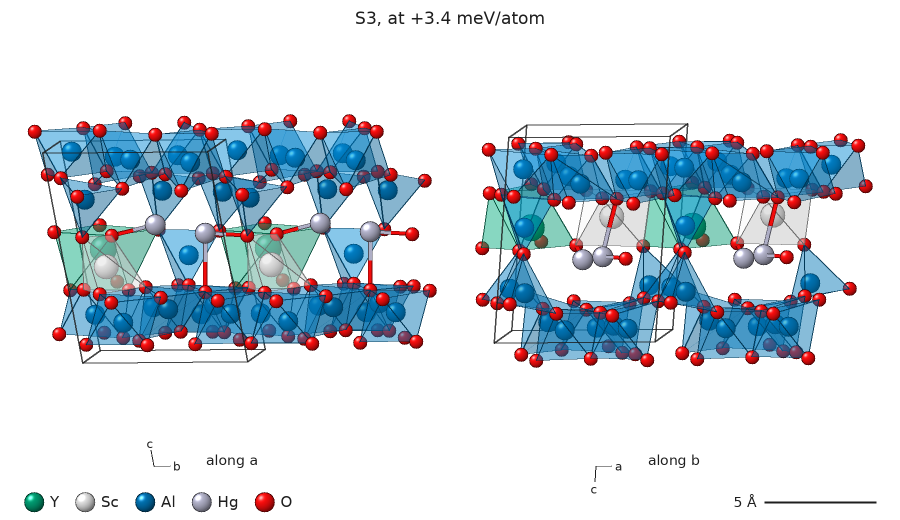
S3, at +3.4 meV/atom, seen along a (left) and along b (right), with its conventional cell outlined. Polyhedra are drawn round Y, Sc and Al.

S4, with 48 atoms in the cell that was calculated:
P1; a 7.282, b 7.360, c 9.927, α 76.9, β 87.2, γ 82.1
Y 0.982 0.758 0.517
Sc 0.076 0.254 0.521
Al 0.829 0.964 0.057
Al 0.444 0.101 0.026
Al 0.949 0.662 0.831
Al 0.338 0.544 0.796
Al 0.576 0.721 0.034
Al 0.202 0.841 0.071
Al 0.709 0.419 0.786
Al 0.081 0.284 0.831
Al 0.296 0.453 0.073
Al 0.933 0.555 0.235
Al 0.442 0.235 0.631
Al 0.810 0.040 0.788
Al 0.066 0.143 0.231
Al 0.716 0.350 0.056
Al 0.217 0.917 0.801
Al 0.588 0.831 0.633
Hg 0.550 0.087 0.328
Hg 0.372 0.673 0.392
O 0.492 0.270 0.135
O 0.683 0.865 0.465
O 0.783 0.815 0.920
O 0.000 0.896 0.710
O 0.608 0.906 0.124
O 0.119 0.527 0.717
O 0.169 0.670 0.923
O 0.247 0.025 0.151
O 0.366 0.640 0.134
O 0.546 0.533 0.923
O 0.349 0.263 0.469
O 0.386 0.919 0.936
O 0.768 0.653 0.701
O 0.895 0.421 0.916
O 0.991 0.781 0.161
O 0.955 0.511 0.417
O 0.282 0.317 0.933
O 0.503 0.419 0.695
O 0.107 0.383 0.188
O 0.885 0.268 0.706
O 0.674 0.173 0.920
O 0.737 0.530 0.147
O 0.034 0.065 0.411
O 0.035 0.032 0.927
O 0.234 0.160 0.715
O 0.856 0.145 0.151
O 0.371 0.783 0.700
O 0.619 0.046 0.677
Y has 6 O at 2.25–2.45 Å; Sc has 5 O at 2.02–2.26 Å; Al has 4 to 6 O at 1.73–2.13 Å (uncounted ones from 2.17); Hg has 3 O at 2.04–3.03 Å (uncounted ones from 2.65).
Volume 10.69 Å³/atom. Energy +4.0 meV/atom.
By those neighbours, no two Y share an anion; no two Sc share an anion; the Al polyhedra share corners, edges and faces with one another and form sheets; the Hg polyhedra share corners with one another and form chains. All the bonds between cations and anions together form a three-dimensional network.

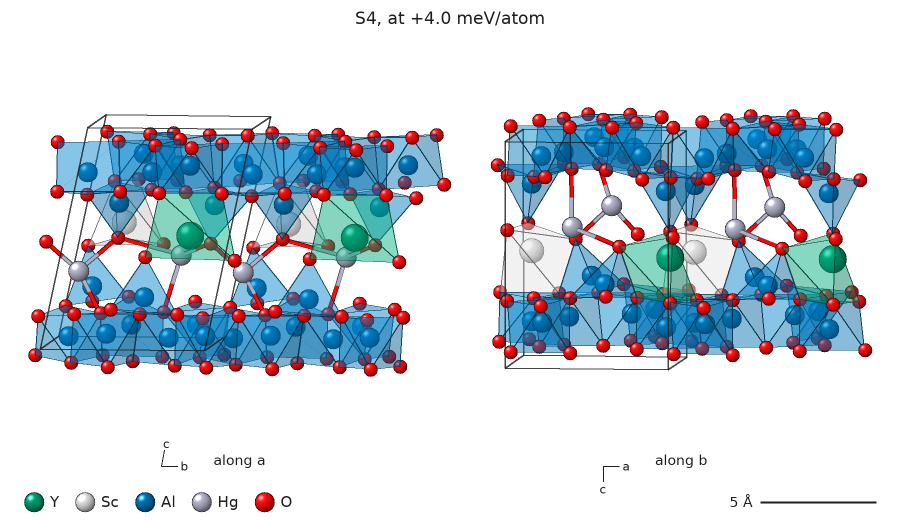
S4, at +4.0 meV/atom, seen along a (left) and along b (right), with its conventional cell outlined. Polyhedra are drawn round Y, Sc and Al.

S5, with 48 atoms in the cell that was calculated:
P1; a 5.833, b 9.760, c 10.021, α 80.5, β 73.2, γ 89.9
Y 0.063 0.073 0.351
Sc 0.437 0.914 0.604
Al 0.024 0.449 0.431
Al 0.528 0.467 0.424
Al 0.828 0.380 0.828
Al 0.321 0.371 0.840
Al 0.863 0.885 0.761
Al 0.549 0.177 0.386
Al 0.179 0.638 0.112
Al 0.687 0.648 0.104
Al 0.806 0.738 0.372
Al 0.299 0.737 0.373
Al 0.925 0.373 0.131
Al 0.419 0.384 0.137
Al 0.072 0.655 0.844
Al 0.561 0.654 0.844
Al 0.163 0.178 0.646
Al 0.674 0.179 0.644
Hg 0.348 0.945 0.967
Hg 0.567 0.117 0.050
O 0.107 0.307 0.769
O 0.130 0.805 0.700
O 0.606 0.306 0.770
O 0.844 0.559 0.790
O 0.381 0.220 0.258
O 0.391 0.717 0.196
O 0.838 0.212 0.254
O 0.889 0.720 0.194
O 0.712 0.069 0.499
O 0.273 0.070 0.497
O 0.970 0.552 0.029
O 0.265 0.749 0.935
O 0.486 0.296 0.514
O 0.769 0.555 0.455
O 0.117 0.456 0.243
O 0.042 0.833 0.393
O 0.729 0.327 0.018
O 0.774 0.767 0.928
O 0.378 0.081 0.727
O 0.344 0.554 0.790
O 0.231 0.326 0.027
O 0.647 0.807 0.703
O 0.478 0.556 0.029
O 0.877 0.068 0.729
O 0.973 0.284 0.535
O 0.255 0.554 0.456
O 0.527 0.810 0.422
O 0.618 0.461 0.240
Y has 5 O at 2.15–2.31 Å; Sc has 6 O at 1.98–2.16 Å; Al has 4 to 6 O at 1.73–2.16 Å; Hg has 1 or 2 O at 2.07–2.43 Å (uncounted ones from 2.51); Hg–Hg contacts of 2.50 Å.
Volume 11.21 Å³/atom. Energy +4.1 meV/atom.
By those neighbours, no two Y share an anion; no two Sc share an anion; the Al polyhedra share corners and edges with one another and form a three-dimensional network; no two Hg share an anion. All the bonds between cations and anions together form a three-dimensional network.

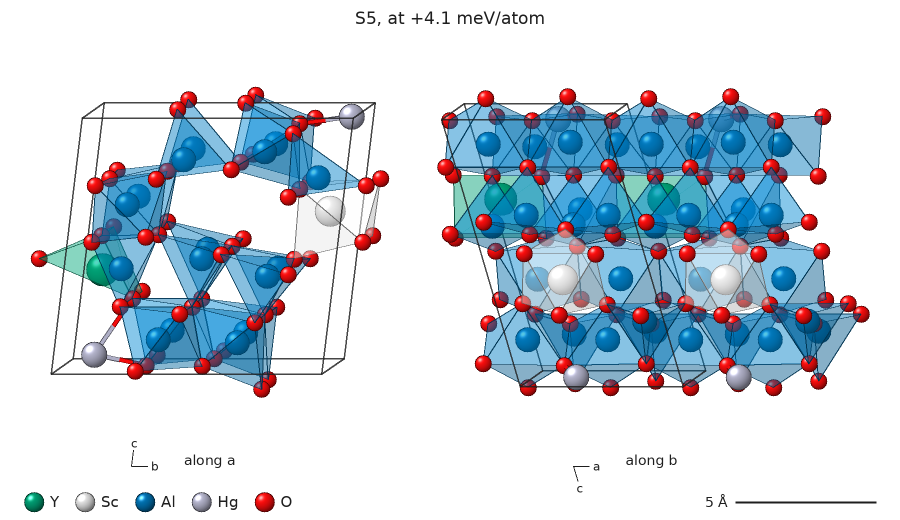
S5, at +4.1 meV/atom, seen along a (left) and along b (right), with its conventional cell outlined. Polyhedra are drawn round Y, Sc and Al.

S6, with 48 atoms in the cell that was calculated:
P1; a 7.291, b 7.386, c 9.836, α 78.3, β 86.0, γ 81.6
Y 0.975 0.769 0.517
Sc 0.092 0.255 0.526
Al 0.793 0.949 0.218
Al 0.465 0.114 0.020
Al 0.966 0.654 0.826
Al 0.354 0.537 0.777
Al 0.592 0.729 0.047
Al 0.188 0.854 0.061
Al 0.724 0.413 0.776
Al 0.100 0.279 0.828
Al 0.316 0.465 0.057
Al 0.947 0.554 0.235
Al 0.476 0.209 0.626
Al 0.836 0.036 0.811
Al 0.099 0.158 0.229
Al 0.734 0.340 0.056
Al 0.224 0.915 0.793
Al 0.598 0.799 0.772
Hg 0.448 0.857 0.424
Hg 0.383 0.547 0.375
O 0.505 0.291 0.120
O 0.743 0.893 0.395
O 0.774 0.801 0.904
O 0.014 0.886 0.711
O 0.613 0.919 0.126
O 0.134 0.521 0.709
O 0.172 0.674 0.926
O 0.259 0.034 0.134
O 0.369 0.657 0.128
O 0.551 0.559 0.898
O 0.377 0.257 0.461
O 0.420 0.915 0.919
O 0.780 0.648 0.693
O 0.908 0.420 0.913
O 0.994 0.788 0.182
O 0.978 0.505 0.417
O 0.298 0.323 0.919
O 0.524 0.409 0.679
O 0.129 0.396 0.180
O 0.909 0.259 0.704
O 0.682 0.192 0.912
O 0.748 0.537 0.146
O 0.077 0.067 0.409
O 0.059 0.031 0.916
O 0.257 0.152 0.705
O 0.876 0.162 0.168
O 0.387 0.778 0.696
O 0.649 0.027 0.685
Y has 6 O at 2.13–2.56 Å; Sc has 5 O at 1.99–2.15 Å; Al has 4 to 6 O at 1.71–2.11 Å (uncounted ones from 2.15); Hg has 1 or 2 O at 2.14–2.40 Å.
Volume 10.68 Å³/atom. Energy +5.0 meV/atom.
By those neighbours, no two Y share an anion; no two Sc share an anion; the Al polyhedra share corners and edges with one another and form sheets; no two Hg share an anion. All the bonds between cations and anions together form a three-dimensional network.

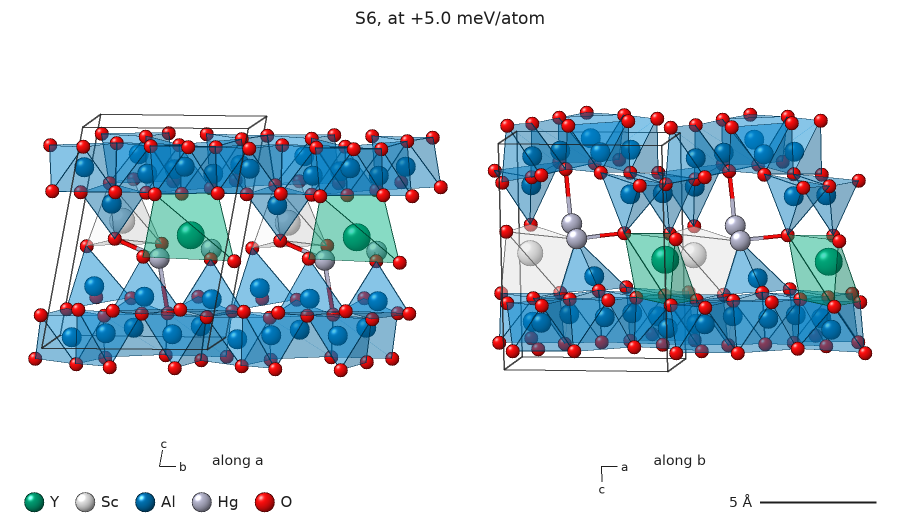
S6, at +5.0 meV/atom, seen along a (left) and along b (right), with its conventional cell outlined. Polyhedra are drawn round Y, Sc and Al.

S7, with 48 atoms in the cell that was calculated:
P1; a 7.275, b 7.365, c 9.736, α 81.0, β 84.0, γ 81.7
Y 0.431 0.051 0.325
Sc 0.077 0.321 0.532
Al 0.816 0.969 0.060
Al 0.437 0.108 0.017
Al 0.951 0.643 0.821
Al 0.340 0.523 0.793
Al 0.567 0.725 0.033
Al 0.185 0.848 0.070
Al 0.715 0.402 0.791
Al 0.085 0.260 0.838
Al 0.290 0.462 0.066
Al 0.907 0.577 0.240
Al 0.466 0.200 0.631
Al 0.814 0.016 0.782
Al 0.041 0.178 0.231
Al 0.698 0.355 0.068
Al 0.227 0.897 0.796
Al 0.610 0.786 0.618
Hg 0.113 0.783 0.495
Hg 0.405 0.596 0.380
O 0.470 0.279 0.140
O 0.591 0.826 0.441
O 0.780 0.808 0.922
O 0.015 0.865 0.714
O 0.584 0.922 0.131
O 0.132 0.481 0.719
O 0.169 0.658 0.922
O 0.231 0.037 0.155
O 0.347 0.656 0.140
O 0.538 0.522 0.933
O 0.398 0.276 0.462
O 0.386 0.910 0.936
O 0.774 0.623 0.703
O 0.888 0.412 0.921
O 0.968 0.796 0.163
O 0.921 0.503 0.417
O 0.281 0.305 0.932
O 0.520 0.386 0.700
O 0.085 0.409 0.174
O 0.896 0.238 0.711
O 0.672 0.159 0.923
O 0.708 0.548 0.158
O 0.098 0.121 0.404
O 0.037 0.023 0.933
O 0.251 0.129 0.709
O 0.832 0.158 0.163
O 0.388 0.746 0.701
O 0.640 0.010 0.663
Y has 6 O at 2.12–2.47 Å; Sc has 4 O at 1.92–2.36 Å (uncounted ones from 2.40); Al has 4 to 6 O at 1.72–2.08 Å (uncounted ones from 2.17); Hg has 2 or 3 O at 2.32–2.50 Å.
Volume 10.59 Å³/atom. Energy +5.0 meV/atom.
By those neighbours, no two Y share an anion; no two Sc share an anion; the Al polyhedra share corners and edges with one another and form sheets; no two Hg share an anion. All the bonds between cations and anions together form a three-dimensional network.

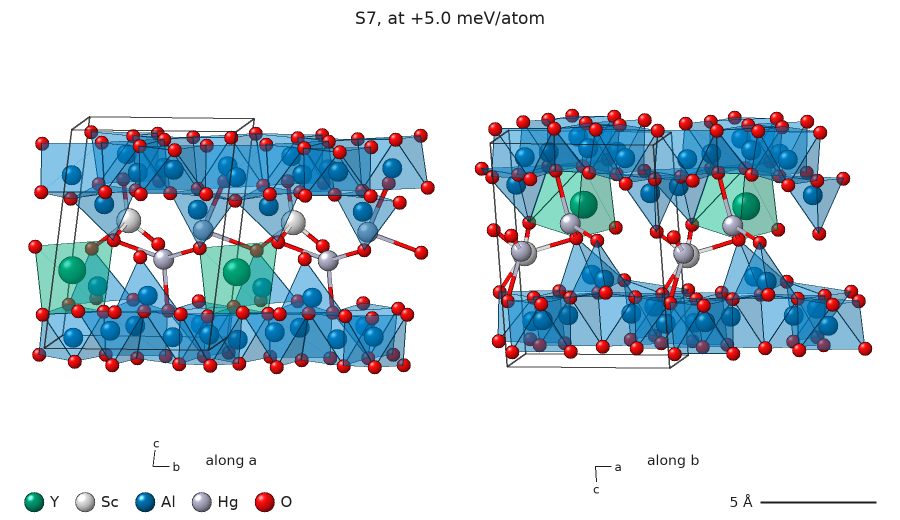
S7, at +5.0 meV/atom, seen along a (left) and along b (right), with its conventional cell outlined. Polyhedra are drawn round Y and Al.

S8, with 48 atoms in the cell that was calculated:
P1; a 7.321, b 7.363, c 9.592, α 80.8, β 83.6, γ 81.7
Y 0.693 0.891 0.490
Sc 0.168 0.147 0.460
Al 0.890 0.427 0.712
Al 0.911 0.573 0.972
Al 0.382 0.033 0.184
Al 0.507 0.638 0.242
Al 0.232 0.275 0.892
Al 0.157 0.841 0.953
Al 0.628 0.283 0.223
Al 0.756 0.899 0.172
Al 0.534 0.671 0.964
Al 0.406 0.958 0.740
Al 0.871 0.486 0.409
Al 0.994 0.163 0.185
Al 0.862 0.985 0.749
Al 0.665 0.288 0.938
Al 0.117 0.775 0.228
Al 0.243 0.419 0.189
Hg 0.169 0.719 0.570
Hg 0.456 0.506 0.640
O 0.715 0.534 0.865
O 0.018 0.357 0.553
O 0.216 0.228 0.080
O 0.163 0.982 0.297
O 0.057 0.447 0.834
O 0.542 0.852 0.294
O 0.347 0.838 0.087
O 0.969 0.802 0.861
O 0.365 0.742 0.844
O 0.482 0.475 0.100
O 0.749 0.582 0.577
O 0.105 0.610 0.077
O 0.395 0.222 0.293
O 0.601 0.102 0.080
O 0.213 0.063 0.838
O 0.385 0.005 0.559
O 0.708 0.715 0.075
O 0.659 0.454 0.334
O 0.644 0.934 0.729
O 0.783 0.085 0.295
O 0.832 0.331 0.077
O 0.461 0.311 0.842
O 0.965 0.970 0.571
O 0.988 0.951 0.094
O 0.898 0.723 0.323
O 0.824 0.206 0.798
O 0.275 0.591 0.305
O 0.032 0.337 0.296
Y has 7 O at 2.26–2.44 Å; Sc has 6 O at 2.01–2.24 Å; Al has 4 to 6 O at 1.72–2.12 Å; Hg has 1 or 2 O at 2.21–2.29 Å.
Volume 10.48 Å³/atom. Energy +5.7 meV/atom.
By those neighbours, no two Y share an anion; no two Sc share an anion; the Al polyhedra share corners, edges and faces with one another and form a three-dimensional network; no two Hg share an anion. All the bonds between cations and anions together form a three-dimensional network.

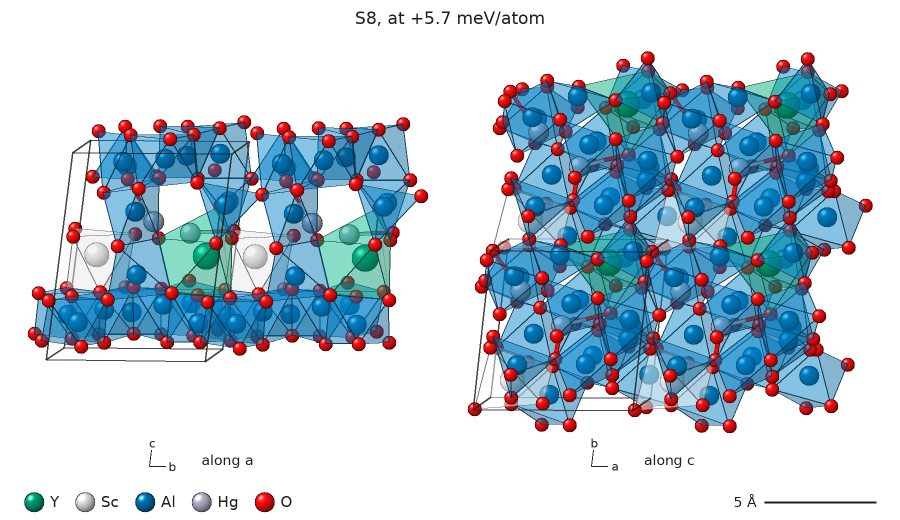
S8, at +5.7 meV/atom, seen along a (left) and along c (right), with its conventional cell outlined. Polyhedra are drawn round Y, Sc and Al.

S9, with 48 atoms in the cell that was calculated:
P1; a 7.269, b 7.352, c 9.703, α 81.0, β 84.1, γ 81.5
Y 0.075 0.345 0.522
Sc 0.431 0.064 0.317
Al 0.822 0.971 0.060
Al 0.442 0.108 0.018
Al 0.958 0.649 0.816
Al 0.346 0.524 0.795
Al 0.570 0.729 0.028
Al 0.192 0.846 0.067
Al 0.718 0.407 0.787
Al 0.091 0.263 0.838
Al 0.298 0.465 0.069
Al 0.907 0.578 0.230
Al 0.475 0.199 0.625
Al 0.823 0.016 0.780
Al 0.052 0.175 0.230
Al 0.704 0.351 0.061
Al 0.231 0.901 0.791
Al 0.611 0.794 0.614
Hg 0.158 0.757 0.465
Hg 0.510 0.565 0.375
O 0.476 0.278 0.143
O 0.563 0.850 0.438
O 0.784 0.811 0.920
O 0.022 0.867 0.714
O 0.591 0.925 0.133
O 0.137 0.484 0.720
O 0.175 0.660 0.925
O 0.243 0.036 0.153
O 0.356 0.657 0.141
O 0.541 0.522 0.928
O 0.426 0.270 0.450
O 0.393 0.912 0.933
O 0.779 0.625 0.694
O 0.893 0.417 0.918
O 0.974 0.796 0.161
O 0.849 0.492 0.403
O 0.286 0.306 0.934
O 0.524 0.387 0.696
O 0.095 0.410 0.182
O 0.899 0.241 0.712
O 0.677 0.163 0.925
O 0.712 0.550 0.146
O 0.132 0.113 0.397
O 0.044 0.027 0.933
O 0.258 0.135 0.706
O 0.843 0.161 0.161
O 0.394 0.747 0.700
O 0.649 0.011 0.662
Y has 6 O at 2.17–2.57 Å; Sc has 6 O at 2.00–2.32 Å; Al has 4 to 6 O at 1.73–2.11 Å (uncounted ones from 2.17); Hg has 4 or 5 O at 2.33–2.97 Å.
Volume 10.52 Å³/atom. Energy +6.1 meV/atom.
By those neighbours, no two Y share an anion; no two Sc share an anion; the Al polyhedra share corners, edges and faces with one another and form sheets; no two Hg share an anion. All the bonds between cations and anions together form a three-dimensional network.

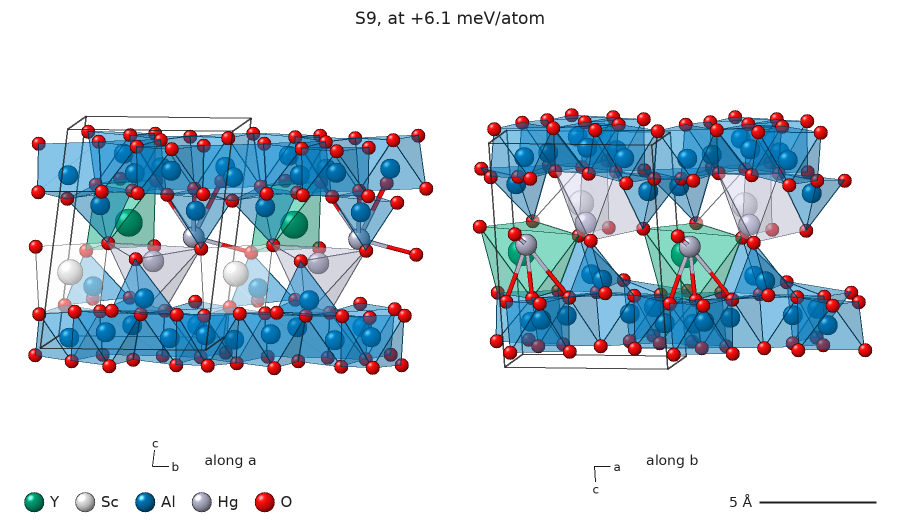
S9, at +6.1 meV/atom, seen along a (left) and along b (right), with its conventional cell outlined. Polyhedra are drawn round Y, Sc, Al and Hg where four to nine neighbours enclose it.

S10, with 48 atoms in the cell that was calculated:
P1; a 7.234, b 7.473, c 9.700, α 78.5, β 89.2, γ 82.1
Y 0.878 0.132 0.503
Sc 0.734 0.340 0.069
Al 0.821 0.931 0.243
Al 0.452 0.123 0.016
Al 0.948 0.664 0.815
Al 0.327 0.546 0.763
Al 0.587 0.751 0.054
Al 0.186 0.860 0.052
Al 0.694 0.410 0.778
Al 0.082 0.286 0.801
Al 0.304 0.484 0.044
Al 0.956 0.560 0.240
Al 0.458 0.208 0.612
Al 0.816 0.035 0.818
Al 0.913 0.636 0.539
Al 0.134 0.176 0.231
Al 0.203 0.933 0.774
Al 0.576 0.797 0.770
Hg 0.345 0.846 0.413
Hg 0.494 0.532 0.382
O 0.478 0.297 0.121
O 0.850 0.855 0.427
O 0.762 0.798 0.904
O 0.981 0.899 0.702
O 0.624 0.935 0.140
O 0.096 0.544 0.681
O 0.160 0.682 0.912
O 0.255 0.044 0.124
O 0.370 0.669 0.119
O 0.536 0.559 0.889
O 0.572 0.246 0.448
O 0.412 0.924 0.917
O 0.750 0.644 0.681
O 0.902 0.427 0.897
O 0.004 0.788 0.177
O 0.928 0.484 0.421
O 0.277 0.338 0.903
O 0.489 0.409 0.674
O 0.120 0.414 0.166
O 0.869 0.260 0.699
O 0.664 0.189 0.913
O 0.740 0.561 0.157
O 0.168 0.099 0.410
O 0.049 0.038 0.906
O 0.239 0.162 0.684
O 0.888 0.154 0.222
O 0.360 0.784 0.688
O 0.629 0.022 0.687
Y has 8 O at 2.28–2.70 Å; Sc has 5 O at 1.97–2.16 Å; Al has 4 to 6 O at 1.72–2.14 Å (uncounted ones from 2.18); Hg has 1 O at 2.10–2.12 Å.
Volume 10.61 Å³/atom. Energy +6.5 meV/atom.
By those neighbours, no two Y share an anion; no two Sc share an anion; the Al polyhedra share corners, edges and faces with one another and form a three-dimensional network; no two Hg share an anion. All the bonds between cations and anions together form a three-dimensional network.

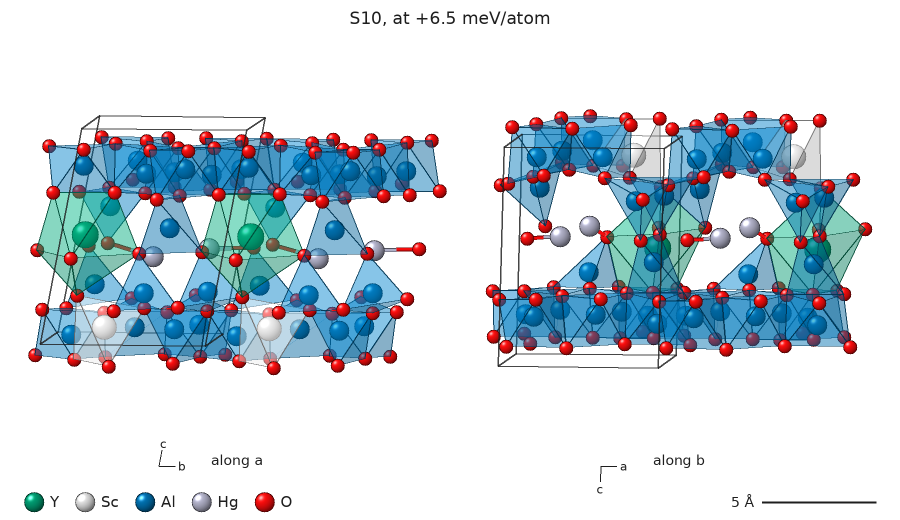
S10, at +6.5 meV/atom, seen along a (left) and along b (right), with its conventional cell outlined. Polyhedra are drawn round Y, Sc and Al.

S11, with 48 atoms in the cell that was calculated:
P1; a 7.268, b 7.353, c 9.722, α 81.2, β 83.6, γ 81.5
Y 0.075 0.345 0.519
Sc 0.427 0.061 0.313
Al 0.814 0.969 0.056
Al 0.436 0.105 0.014
Al 0.952 0.644 0.814
Al 0.343 0.520 0.790
Al 0.564 0.726 0.025
Al 0.184 0.846 0.063
Al 0.714 0.404 0.784
Al 0.086 0.259 0.833
Al 0.288 0.461 0.063
Al 0.896 0.579 0.230
Al 0.473 0.195 0.619
Al 0.816 0.014 0.777
Al 0.043 0.174 0.225
Al 0.696 0.351 0.060
Al 0.229 0.898 0.789
Al 0.609 0.790 0.607
Hg 0.132 0.783 0.484
Hg 0.427 0.588 0.367
O 0.536 0.520 0.925
O 0.560 0.856 0.433
O 0.779 0.809 0.916
O 0.019 0.864 0.708
O 0.582 0.922 0.129
O 0.133 0.482 0.717
O 0.084 0.408 0.176
O 0.234 0.034 0.149
O 0.346 0.655 0.134
O 0.169 0.658 0.919
O 0.417 0.265 0.446
O 0.388 0.909 0.929
O 0.775 0.624 0.692
O 0.887 0.414 0.915
O 0.966 0.795 0.157
O 0.867 0.507 0.406
O 0.280 0.303 0.929
O 0.521 0.382 0.692
O 0.467 0.276 0.138
O 0.896 0.237 0.709
O 0.671 0.159 0.921
O 0.702 0.549 0.146
O 0.116 0.110 0.394
O 0.038 0.023 0.928
O 0.256 0.130 0.703
O 0.834 0.159 0.157
O 0.391 0.743 0.695
O 0.647 0.007 0.657
Y has 6 O at 2.09–2.54 Å; Sc has 6 O at 1.97–2.30 Å; Al has 4 to 6 O at 1.71–2.13 Å (uncounted ones from 2.18); Hg has 2 or 4 O at 2.36–2.78 Å.
Volume 10.54 Å³/atom. Energy +6.5 meV/atom.
By those neighbours, no two Y share an anion; no two Sc share an anion; the Al polyhedra share corners, edges and faces with one another and form sheets; no two Hg share an anion. All the bonds between cations and anions together form a three-dimensional network.

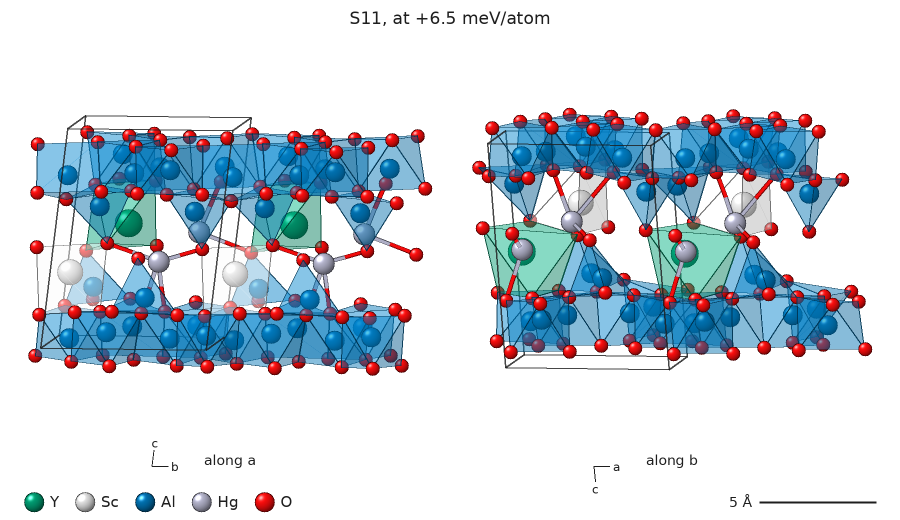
S11, at +6.5 meV/atom, seen along a (left) and along b (right), with its conventional cell outlined. Polyhedra are drawn round Y, Sc and Al.

S12, with 48 atoms in the cell that was calculated:
P1; a 5.847, b 9.757, c 9.942, α 99.9, β 106.9, γ 90.1
Y 0.934 0.930 0.349
Sc 0.834 0.825 0.648
Al 0.979 0.550 0.428
Al 0.471 0.536 0.424
Al 0.178 0.611 0.828
Al 0.556 0.085 0.599
Al 0.677 0.621 0.841
Al 0.134 0.117 0.745
Al 0.445 0.833 0.382
Al 0.821 0.358 0.112
Al 0.312 0.349 0.102
Al 0.199 0.263 0.378
Al 0.701 0.264 0.380
Al 0.076 0.624 0.130
Al 0.581 0.613 0.137
Al 0.922 0.337 0.839
Al 0.439 0.338 0.839
Al 0.327 0.825 0.641
Hg 0.639 0.052 0.966
Hg 0.424 0.882 0.054
O 0.898 0.681 0.777
O 0.848 0.183 0.691
O 0.395 0.691 0.767
O 0.154 0.432 0.782
O 0.623 0.777 0.262
O 0.607 0.282 0.200
O 0.160 0.792 0.249
O 0.114 0.278 0.196
O 0.293 0.946 0.498
O 0.706 0.953 0.490
O 0.029 0.443 0.026
O 0.733 0.246 0.934
O 0.504 0.711 0.510
O 0.235 0.447 0.457
O 0.884 0.541 0.240
O 0.958 0.171 0.396
O 0.275 0.668 0.018
O 0.223 0.230 0.917
O 0.604 0.938 0.727
O 0.653 0.439 0.786
O 0.769 0.670 0.028
O 0.363 0.187 0.690
O 0.521 0.440 0.027
O 0.144 0.937 0.734
O 0.040 0.720 0.522
O 0.745 0.451 0.458
O 0.477 0.192 0.436
O 0.379 0.539 0.239
Y has 5 O at 2.17–2.31 Å; Sc has 6 O at 1.99–2.19 Å; Al has 4 to 6 O at 1.73–2.07 Å; Hg has 2 O at 2.07–2.45 Å; Hg–Hg contacts of 2.49 Å.
Volume 11.12 Å³/atom. Energy +7.0 meV/atom.
By those neighbours, no two Y share an anion; no two Sc share an anion; the Al polyhedra share corners and edges with one another and form a three-dimensional network; no two Hg share an anion. All the bonds between cations and anions together form a three-dimensional network.

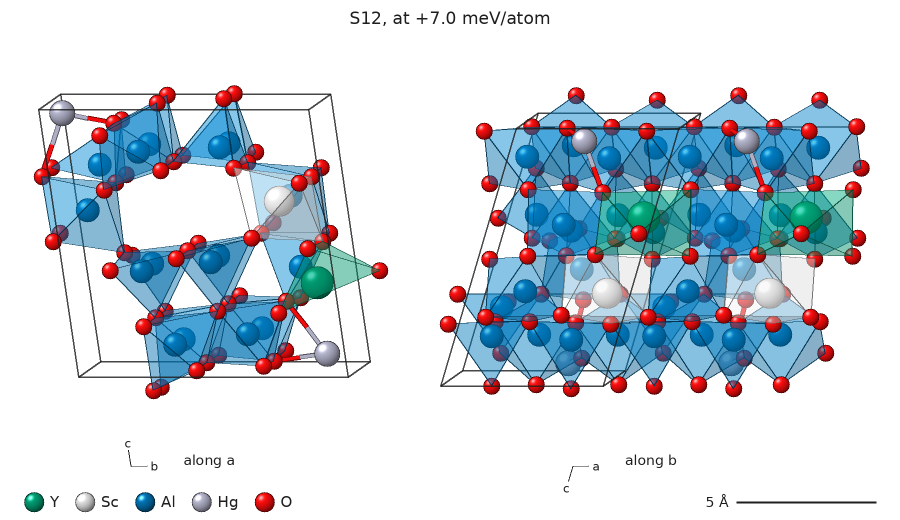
S12, at +7.0 meV/atom, seen along a (left) and along b (right), with its conventional cell outlined. Polyhedra are drawn round Y, Sc and Al.

S13, with 48 atoms in the cell that was calculated:
P1; a 5.731, b 9.861, c 10.118, α 76.7, β 74.0, γ 73.4
Y 0.721 0.366 0.057
Sc 0.898 0.607 0.474
Al 0.501 0.429 0.443
Al 0.327 0.832 0.391
Al 0.191 0.592 0.904
Al 0.876 0.867 0.255
Al 0.619 0.758 0.893
Al 0.146 0.396 0.176
Al 0.071 0.118 0.615
Al 0.571 0.105 0.631
Al 0.140 0.381 0.723
Al 0.636 0.380 0.722
Al 0.932 0.138 0.368
Al 0.433 0.134 0.364
Al 0.434 0.840 0.663
Al 0.941 0.841 0.665
Al 0.279 0.647 0.178
Al 0.770 0.646 0.178
Hg 0.126 0.010 0.921
Hg 0.297 0.100 0.081
O 0.138 0.759 0.327
O 0.414 0.702 0.827
O 0.651 0.759 0.327
O 0.765 0.758 0.589
O 0.428 0.253 0.184
O 0.732 0.201 0.701
O 0.958 0.271 0.205
O 0.245 0.202 0.699
O 0.943 0.518 0.050
O 0.358 0.518 0.053
O 0.421 0.017 0.542
O 0.094 0.948 0.746
O 0.030 0.536 0.279
O 0.192 0.474 0.550
O 0.592 0.241 0.440
O 0.831 0.401 0.819
O 0.273 0.013 0.312
O 0.592 0.925 0.768
O 0.995 0.773 0.109
O 0.264 0.777 0.570
O 0.771 0.038 0.290
O 0.940 0.701 0.825
O 0.895 0.018 0.543
O 0.529 0.743 0.076
O 0.534 0.530 0.272
O 0.662 0.474 0.549
O 0.319 0.431 0.813
O 0.107 0.224 0.440
Y has 5 O at 2.17–2.28 Å; Sc has 6 O at 1.95–2.32 Å; Al has 4 to 6 O at 1.71–2.08 Å; Hg has 1 or 3 O at 2.07–2.44 Å.
Volume 10.82 Å³/atom. Energy +7.1 meV/atom.
By those neighbours, no two Y share an anion; no two Sc share an anion; the Al polyhedra share corners and edges with one another and form a three-dimensional network; no two Hg share an anion. All the bonds between cations and anions together form a three-dimensional network.

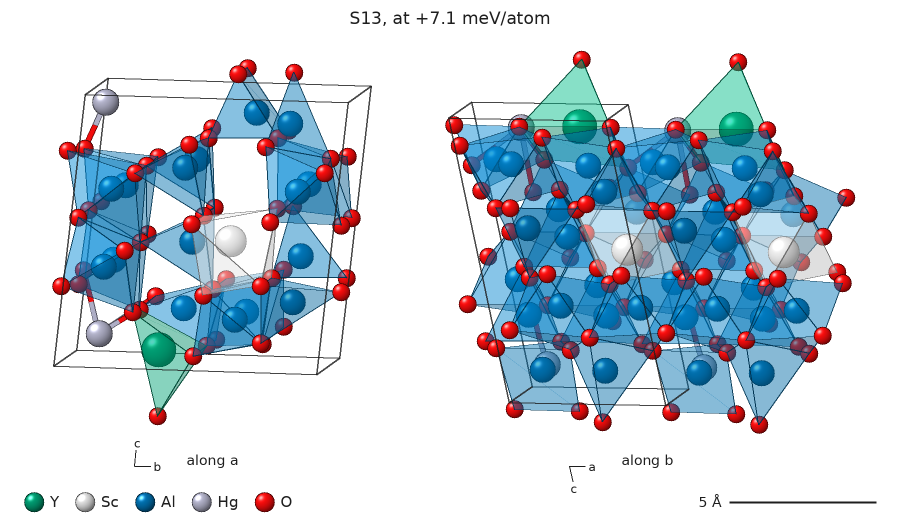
S13, at +7.1 meV/atom, seen along a (left) and along b (right), with its conventional cell outlined. Polyhedra are drawn round Y, Sc and Al.

S14, with 48 atoms in the cell that was calculated:
P1; a 7.334, b 7.351, c 9.537, α 80.4, β 83.3, γ 81.8
Y 0.692 0.888 0.487
Sc 0.171 0.150 0.461
Al 0.885 0.426 0.714
Al 0.911 0.570 0.975
Al 0.383 0.035 0.183
Al 0.512 0.642 0.229
Al 0.228 0.276 0.890
Al 0.155 0.837 0.954
Al 0.630 0.286 0.221
Al 0.757 0.904 0.170
Al 0.548 0.703 0.942
Al 0.397 0.962 0.745
Al 0.870 0.484 0.408
Al 0.995 0.165 0.185
Al 0.848 0.984 0.762
Al 0.649 0.302 0.939
Al 0.118 0.775 0.231
Al 0.248 0.422 0.186
Hg 0.152 0.723 0.579
Hg 0.449 0.515 0.633
O 0.717 0.536 0.861
O 0.016 0.358 0.554
O 0.218 0.229 0.079
O 0.164 0.982 0.300
O 0.055 0.448 0.833
O 0.544 0.852 0.292
O 0.352 0.843 0.081
O 0.967 0.799 0.864
O 0.352 0.739 0.840
O 0.487 0.475 0.090
O 0.744 0.580 0.576
O 0.104 0.610 0.078
O 0.395 0.224 0.293
O 0.602 0.107 0.079
O 0.202 0.065 0.838
O 0.400 0.020 0.563
O 0.710 0.717 0.075
O 0.659 0.457 0.331
O 0.627 0.910 0.783
O 0.783 0.086 0.295
O 0.835 0.335 0.077
O 0.454 0.312 0.834
O 0.941 0.974 0.579
O 0.990 0.952 0.095
O 0.899 0.723 0.326
O 0.812 0.209 0.801
O 0.282 0.592 0.301
O 0.035 0.337 0.297
Y has 6 O at 2.24–2.39 Å; Sc has 6 O at 2.03–2.34 Å; Al has 4 to 6 O at 1.72–2.12 Å (uncounted ones from 2.16); Hg has 1 or 2 O at 2.23–2.27 Å.
Volume 10.41 Å³/atom. Energy +7.7 meV/atom.
By those neighbours, no two Y share an anion; no two Sc share an anion; the Al polyhedra share corners and edges with one another and form a three-dimensional network; no two Hg share an anion. All the bonds between cations and anions together form a three-dimensional network.

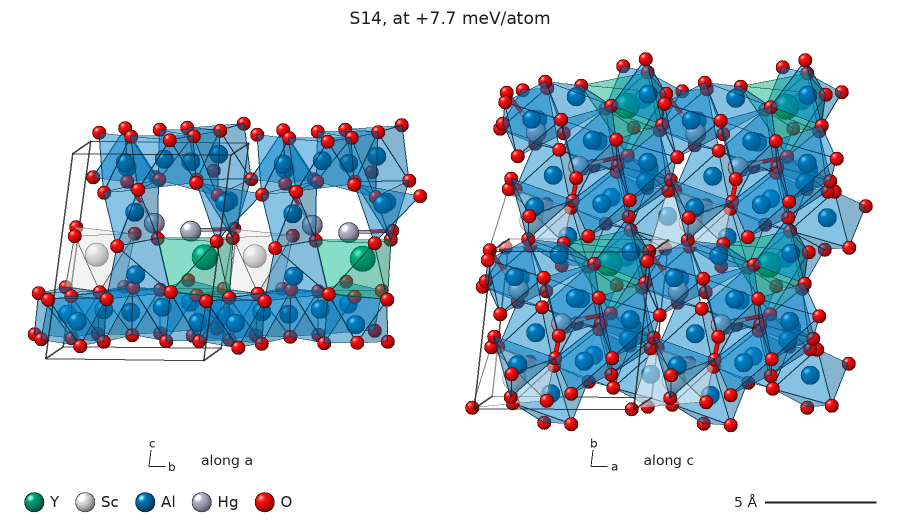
S14, at +7.7 meV/atom, seen along a (left) and along c (right), with its conventional cell outlined. Polyhedra are drawn round Y, Sc and Al.

S15, with 48 atoms in the cell that was calculated:
P1; a 5.881, b 9.545, c 9.918, α 98.5, β 107.1, γ 90.1
Y 0.943 0.927 0.355
Sc 0.317 0.332 0.107
Al 0.978 0.553 0.430
Al 0.477 0.537 0.429
Al 0.176 0.621 0.827
Al 0.564 0.083 0.602
Al 0.682 0.631 0.838
Al 0.126 0.117 0.731
Al 0.456 0.833 0.384
Al 0.824 0.354 0.115
Al 0.204 0.261 0.395
Al 0.719 0.262 0.397
Al 0.078 0.626 0.129
Al 0.584 0.619 0.132
Al 0.921 0.339 0.839
Al 0.444 0.340 0.838
Al 0.838 0.828 0.643
Al 0.329 0.825 0.640
Hg 0.625 0.034 0.951
Hg 0.377 0.905 0.069
O 0.897 0.696 0.766
O 0.844 0.189 0.687
O 0.396 0.695 0.766
O 0.156 0.437 0.784
O 0.625 0.784 0.260
O 0.643 0.274 0.215
O 0.171 0.800 0.246
O 0.098 0.266 0.212
O 0.304 0.945 0.499
O 0.721 0.946 0.499
O 0.018 0.444 0.026
O 0.735 0.241 0.936
O 0.517 0.712 0.517
O 0.238 0.449 0.463
O 0.888 0.547 0.242
O 0.975 0.167 0.425
O 0.273 0.669 0.016
O 0.217 0.223 0.905
O 0.623 0.931 0.724
O 0.656 0.446 0.784
O 0.775 0.681 0.026
O 0.369 0.187 0.689
O 0.538 0.442 0.026
O 0.124 0.933 0.720
O 0.026 0.726 0.524
O 0.751 0.451 0.465
O 0.483 0.188 0.440
O 0.384 0.544 0.244
Y has 5 O at 2.17–2.28 Å; Sc has 6 O at 2.02–2.23 Å; Al has 4 to 6 O at 1.73–2.14 Å; Hg has 2 or 3 O at 2.11–2.71 Å.
Volume 10.95 Å³/atom. Energy +7.7 meV/atom.
By those neighbours, no two Y share an anion; no two Sc share an anion; the Al polyhedra share corners and edges with one another and form a three-dimensional network; no two Hg share an anion. All the bonds between cations and anions together form a three-dimensional network.

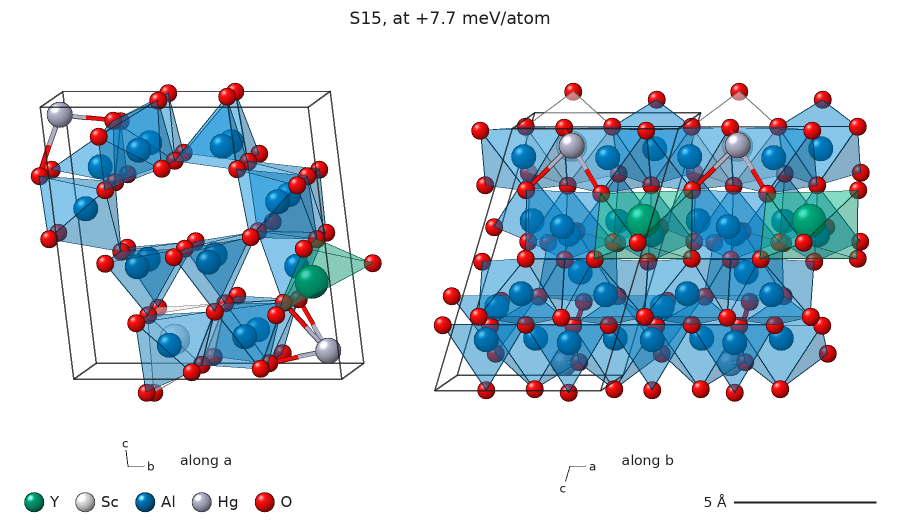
S15, at +7.7 meV/atom, seen along a (left) and along b (right), with its conventional cell outlined. Polyhedra are drawn round Y, Sc and Al.

S16, with 48 atoms in the cell that was calculated:
P1; a 7.305, b 7.450, c 9.650, α 79.7, β 84.4, γ 81.6
Y 0.690 0.899 0.486
Sc 0.159 0.151 0.460
Al 0.882 0.439 0.706
Al 0.898 0.601 0.970
Al 0.380 0.049 0.185
Al 0.509 0.674 0.196
Al 0.231 0.295 0.892
Al 0.156 0.861 0.958
Al 0.626 0.298 0.222
Al 0.759 0.906 0.172
Al 0.486 0.576 0.904
Al 0.405 0.972 0.737
Al 0.875 0.502 0.405
Al 0.992 0.176 0.185
Al 0.858 0.998 0.744
Al 0.688 0.277 0.943
Al 0.124 0.795 0.231
Al 0.239 0.435 0.187
Hg 0.166 0.716 0.610
Hg 0.444 0.510 0.520
O 0.722 0.539 0.856
O 0.010 0.360 0.552
O 0.211 0.245 0.080
O 0.160 0.000 0.299
O 0.055 0.465 0.827
O 0.543 0.861 0.289
O 0.330 0.862 0.094
O 0.968 0.823 0.861
O 0.343 0.762 0.834
O 0.478 0.490 0.091
O 0.751 0.597 0.567
O 0.107 0.623 0.068
O 0.396 0.236 0.291
O 0.601 0.110 0.079
O 0.228 0.085 0.839
O 0.376 0.006 0.557
O 0.719 0.724 0.082
O 0.654 0.470 0.332
O 0.641 0.958 0.716
O 0.782 0.100 0.296
O 0.828 0.342 0.075
O 0.456 0.361 0.861
O 0.969 0.972 0.575
O 0.985 0.970 0.093
O 0.906 0.737 0.321
O 0.825 0.214 0.795
O 0.286 0.603 0.294
O 0.030 0.353 0.293
Y has 7 O at 2.24–2.47 Å; Sc has 6 O at 2.00–2.34 Å; Al has 4 to 6 O at 1.69–2.17 Å (uncounted ones from 2.22); Hg has 1 or 3 O at 2.21–2.53 Å.
Volume 10.62 Å³/atom. Energy +7.8 meV/atom.
By those neighbours, no two Y share an anion; no two Sc share an anion; the Al polyhedra share corners and edges with one another and form a three-dimensional network; no two Hg share an anion. All the bonds between cations and anions together form a three-dimensional network.

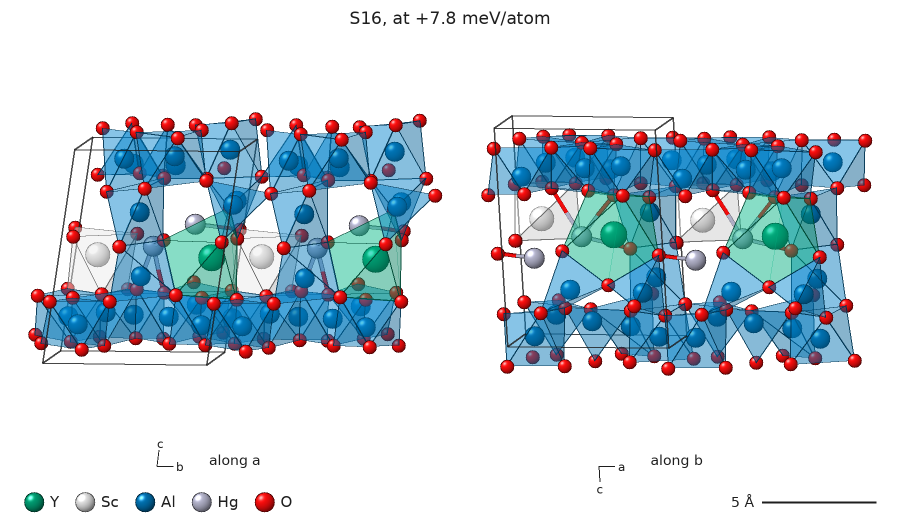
S16, at +7.8 meV/atom, seen along a (left) and along b (right), with its conventional cell outlined. Polyhedra are drawn round Y, Sc and Al.

S17, with 48 atoms in the cell that was calculated:
P1; a 7.252, b 7.408, c 9.546, α 95.2, β 99.7, γ 98.4
Y 0.484 0.049 0.457
Sc 0.921 0.977 0.412
Al 0.294 0.366 0.920
Al 0.488 0.779 0.167
Al 0.901 0.236 0.700
Al 0.848 0.913 0.111
Al 0.028 0.632 0.889
Al 0.227 0.039 0.124
Al 0.597 0.460 0.696
Al 0.609 0.168 0.154
Al 0.744 0.848 0.700
Al 0.994 0.295 0.133
Al 0.430 0.757 0.893
Al 0.406 0.432 0.327
Al 0.573 0.142 0.880
Al 0.719 0.533 0.124
Al 0.180 0.980 0.715
Al 0.111 0.669 0.174
Hg 0.882 0.518 0.441
Hg 0.202 0.550 0.598
O 0.166 0.229 0.031
O 0.335 0.171 0.800
O 0.557 0.586 0.252
O 0.950 0.017 0.738
O 0.911 0.738 0.247
O 0.837 0.198 0.514
O 0.774 0.111 0.023
O 0.931 0.504 0.036
O 0.071 0.410 0.802
O 0.306 0.853 0.255
O 0.680 0.260 0.747
O 0.677 0.975 0.252
O 0.492 0.405 0.512
O 0.543 0.339 0.015
O 0.644 0.732 0.032
O 0.800 0.637 0.754
O 0.035 0.088 0.232
O 0.430 0.534 0.789
O 0.427 0.204 0.261
O 0.676 0.850 0.517
O 0.290 0.617 0.017
O 0.425 0.976 0.034
O 0.561 0.909 0.787
O 0.799 0.353 0.230
O 0.193 0.779 0.796
O 0.177 0.475 0.262
O 0.192 0.979 0.532
O 0.039 0.839 0.028
Y has 7 O at 2.22–2.65 Å; Sc has 6 O at 2.05–2.31 Å; Al has 4 to 6 O at 1.72–2.11 Å (uncounted ones from 2.18); Hg has 3 or 4 O at 2.20–2.71 Å; Hg–Hg contacts of 2.51 Å.
Volume 10.34 Å³/atom. Energy +7.9 meV/atom.
By those neighbours, no two Y share an anion; no two Sc share an anion; the Al polyhedra share corners, edges and faces with one another and form a three-dimensional network; no two Hg share an anion. All the bonds between cations and anions together form a three-dimensional network.

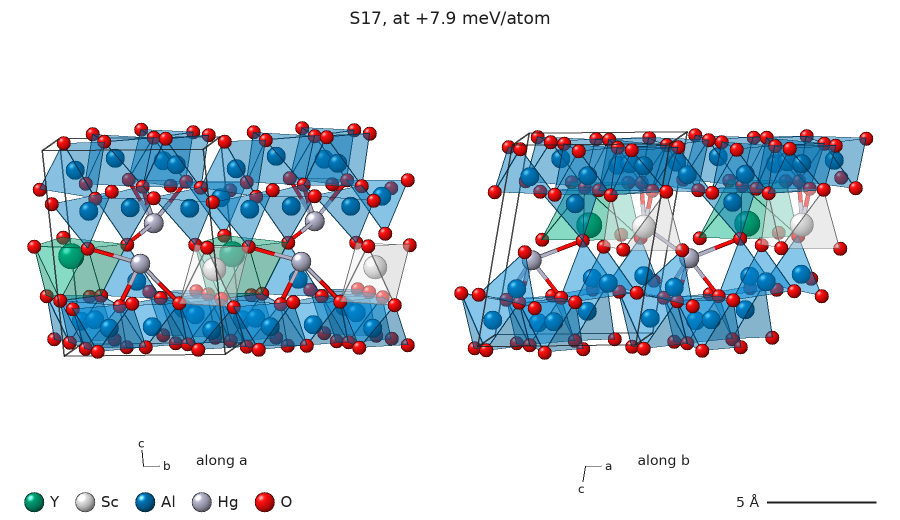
S17, at +7.9 meV/atom, seen along a (left) and along b (right), with its conventional cell outlined. Polyhedra are drawn round Y, Sc and Al.

S18, with 48 atoms in the cell that was calculated:
P1; a 5.875, b 9.937, c 10.019, α 93.4, β 106.9, γ 107.1
Y 0.296 0.645 0.073
Sc 0.716 0.893 0.667
Al 0.956 0.573 0.464
Al 0.446 0.568 0.449
Al 0.214 0.172 0.377
Al 0.596 0.398 0.919
Al 0.708 0.163 0.374
Al 0.016 0.268 0.885
Al 0.831 0.616 0.167
Al 0.201 0.885 0.644
Al 0.864 0.607 0.741
Al 0.356 0.605 0.739
Al 0.313 0.870 0.374
Al 0.806 0.866 0.382
Al 0.109 0.162 0.661
Al 0.589 0.163 0.659
Al 0.450 0.357 0.174
Al 0.960 0.360 0.176
Hg 0.541 0.049 0.962
Hg 0.851 0.939 0.102
O 0.460 0.233 0.305
O 0.262 0.313 0.813
O 0.957 0.233 0.305
O 0.824 0.213 0.558
O 0.688 0.740 0.217
O 0.422 0.786 0.727
O 0.136 0.749 0.205
O 0.968 0.790 0.733
O 0.927 0.500 0.056
O 0.508 0.500 0.056
O 0.961 0.974 0.558
O 0.344 0.065 0.757
O 0.829 0.485 0.289
O 0.730 0.538 0.552
O 0.046 0.759 0.461
O 0.142 0.577 0.832
O 0.093 0.983 0.327
O 0.871 0.096 0.776
O 0.613 0.277 0.071
O 0.327 0.220 0.559
O 0.591 0.975 0.324
O 0.739 0.311 0.814
O 0.443 0.974 0.555
O 0.111 0.278 0.068
O 0.314 0.473 0.276
O 0.234 0.536 0.551
O 0.627 0.562 0.817
O 0.537 0.755 0.450
Y has 5 O at 2.17–2.30 Å; Sc has 6 O at 2.01–2.28 Å; Al has 4 to 6 O at 1.74–2.14 Å; Hg has 2 O at 2.09–2.43 Å.
Volume 11.00 Å³/atom. Energy +7.9 meV/atom.
By those neighbours, no two Y share an anion; no two Sc share an anion; the Al polyhedra share corners and edges with one another and form a three-dimensional network; no two Hg share an anion. All the bonds between cations and anions together form a three-dimensional network.

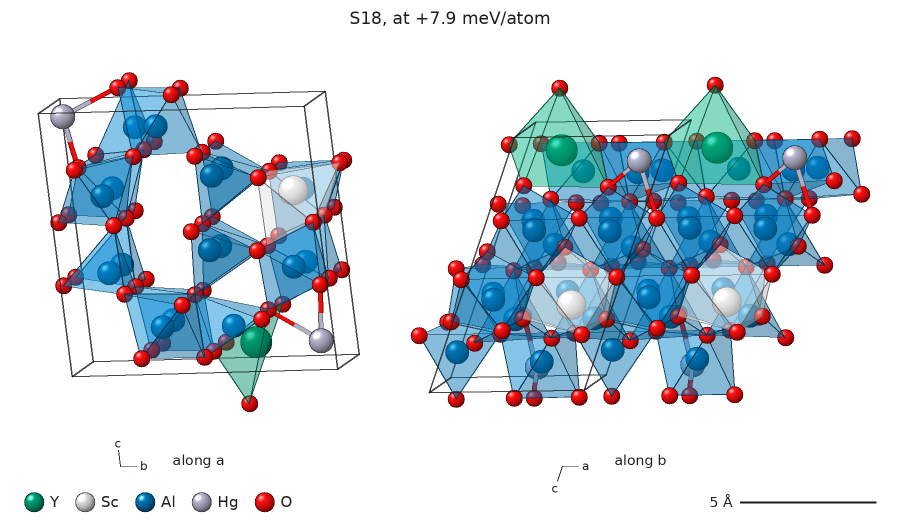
S18, at +7.9 meV/atom, seen along a (left) and along b (right), with its conventional cell outlined. Polyhedra are drawn round Y, Sc and Al.

S33, with 48 atoms in the cell that was calculated:
P1; a 5.583, b 9.555, c 10.218, α 99.7, β 97.3, γ 90.3
Y 0.463 0.710 0.802
Sc 0.921 0.615 0.585
Al 0.327 0.441 0.537
Al 0.806 0.909 0.593
Al 0.176 0.549 0.111
Al 0.301 0.908 0.583
Al 0.692 0.553 0.112
Al 0.858 0.436 0.821
Al 0.254 0.095 0.374
Al 0.379 0.334 0.887
Al 0.750 0.105 0.384
Al 0.974 0.362 0.290
Al 0.448 0.282 0.169
Al 0.061 0.186 0.636
Al 0.572 0.175 0.638
Al 0.993 0.819 0.327
Al 0.498 0.669 0.396
Al 0.455 0.847 0.179
Hg 0.118 0.035 0.888
Hg 0.858 0.963 0.053
O 0.075 0.825 0.667
O 0.956 0.663 0.196
O 0.567 0.831 0.659
O 0.459 0.661 0.213
O 0.599 0.324 0.780
O 0.482 0.172 0.291
O 0.097 0.323 0.787
O 0.985 0.182 0.304
O 0.408 0.507 0.993
O 0.905 0.496 0.993
O 0.031 0.004 0.475
O 0.521 0.019 0.485
O 0.781 0.587 0.754
O 0.058 0.475 0.438
O 0.301 0.253 0.538
O 0.410 0.214 0.999
O 0.837 0.078 0.700
O 0.734 0.928 0.257
O 0.477 0.818 0.009
O 0.250 0.765 0.436
O 0.318 0.081 0.701
O 0.211 0.925 0.251
O 0.781 0.762 0.443
O 0.561 0.526 0.478
O 0.240 0.547 0.679
O 0.205 0.398 0.195
O 0.702 0.402 0.199
O 0.794 0.242 0.538
Y has 4 O at 2.12–2.20 Å; Sc has 6 O at 2.03–2.26 Å; Al has 4 to 6 O at 1.71–2.17 Å (uncounted ones from 2.15); Hg has 3 or 4 O at 2.36–2.74 Å.
Volume 11.10 Å³/atom. Energy +9.9 meV/atom.
By those neighbours, no two Y share an anion; no two Sc share an anion; the Al polyhedra share corners and edges with one another and form a three-dimensional network; no two Hg share an anion. All the bonds between cations and anions together form a three-dimensional network.

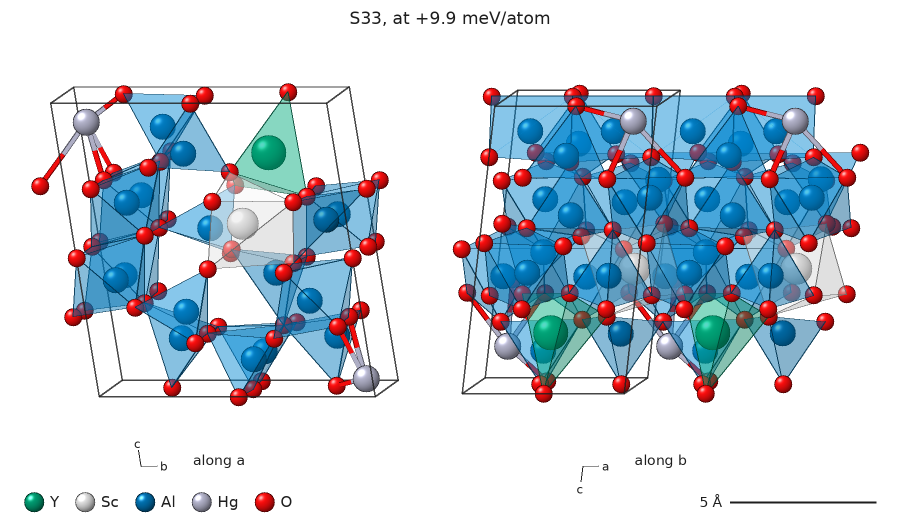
S33, at +9.9 meV/atom, seen along a (left) and along b (right), with its conventional cell outlined. Polyhedra are drawn round Y, Sc and Al.

The lowest state's formation energy from the elements is -3.220 eV per atom. It lies at +99.3 meV/atom against the lowest mixture of the competing phases that were tried. At 0 K in this potential, YScAl16Hg2O28 is unstable against decomposition into Hg, Al2O3, Sc2O3, Y3Al5O12 and HgO. In this potential, at 100, 200, 300 and 450 K YScAl16Hg2O28 is unstable, and would split into Al2O3, Hg, HgO, Sc2O3 and Y3Al5O12; at 600 K it is unstable, and would split into Al2O3, HgO, Sc2O3, Y3Al5O12 and Hg gas; at 750 and 900 K it is unstable, and would split into Al2O3, Sc2O3, Y3Al5O12, Hg gas and O2 gas.
